# The statistical mechanics of K2AgPb3AuO6

The nominal charges in K2AgPb3AuO6 are K +1, Ag +1, Pb +2, Au +3 and O -2. This works out the orderings within each of its polymorphs, which polymorph is lowest at each temperature, and whether it would split into other compounds. These energies come from a learned interatomic potential, not from DFT, and are for static structures at zero pressure. Heights are in meV per atom above the lowest state that the search found. A structure is given by its space group, its conventional cell in Å and degrees, and one atom of each site, with its Wyckoff position and fractional coordinates. Wave vectors and meshes refer to the primitive cell that was calculated, which isn't always the one printed. An atom's neighbours are those within 1.2 times the distance of its nearest, with each distance scaled by the two atoms' covalent radii, and any within the sum of those radii.

## Exchanges

The energy in eV to exchange two atoms and relax, from the cheapest to the dearest exchange tried:
In S1, in a cell of 39 atoms: K with Ag, 1.13 to 1.40; K with Au, 1.83 to 2.49; K with Pb, 0.73 to 3.75; Ag with Au, 0.09; Ag with Pb, 1.50 to 2.68; Au with Pb, 1.97 to 2.37.
In S10, in a cell of 52 atoms: K with Ag, 0.95 to 1.47; K with Au, 1.15 to 1.86; K with Pb, 0.39 to 2.87; Ag with Au, 0.10; Ag with Pb, 1.17 to 2.45; Au with Pb, 1.10 to 2.26.
In S11, in a cell of 52 atoms: K with Ag, 0.66 to 1.22; K with Au, 1.20 to 1.59; K with Pb, 0.52 to 2.90; Ag with Au, -0.62 to 0.12; Ag with Pb, 1.13 to 3.40; Au with Pb, 1.00 to 2.55.

## Framework F1

Framework F1 was taken from state S1. In its cell of 39 atoms, Ag and Au share sites, which gives 20 arrangements. With the shared sites taken as alike it has space group C2/m, and 12 symmetry operations map the cell on itself. Symmetry leaves 3 distinct ones, and all were relaxed.

At 300 K, kT = 0.02585 eV. For F1, the 3 largest terms g exp(−ΔE/kT), with ΔE in eV for the cell of 39 atoms above its lowest ordering, and g the number of arrangements that an ordering stands for:
2 × exp(−0.0000/0.02585) = 2
12 × exp(−0.0864/0.02585) = 0.424
6 × exp(−0.0909/0.02585) = 0.1779
Z = 2.602, so F = −kT ln Z = -0.0247 eV for the cell, or -0.63 meV/atom. The mean ΔE is 0.0203 eV, so S = ln Z + ⟨ΔE⟩/kT = 0.956 + 0.785 = 1.742 k for the cell, against ln 20 = 2.996 k for a random arrangement.

At 900 K, kT = 0.07756 eV. For F1, the 3 largest terms g exp(−ΔE/kT), with ΔE in eV for the cell of 39 atoms above its lowest ordering, and g the number of arrangements that an ordering stands for:
12 × exp(−0.0864/0.07756) = 3.938
2 × exp(−0.0000/0.07756) = 2
6 × exp(−0.0909/0.07756) = 1.857
Z = 7.795, so F = −kT ln Z = -0.1593 eV for the cell, or -4.08 meV/atom. The mean ΔE is 0.0653 eV, so S = ln Z + ⟨ΔE⟩/kT = 2.053 + 0.842 = 2.896 k for the cell, against ln 20 = 2.996 k for a random arrangement.

The lowest ordering of F1:
P-1; a 5.936, b 6.565, c 6.883, α 62.5, β 85.0, γ 80.0
K 1h 0.500 0.500 0.500
K 1g 0.000 0.500 0.500
Ag 1a 0.000 0.000 0.000
Pb 2i 0.510 0.858 0.791
Pb 1b 0.000 0.000 0.500
Au 1c 0.000 0.500 0.000
O 2i 0.815 0.325 0.265
O 2i 0.801 0.094 0.730
O 2i 0.305 0.157 0.505
K has 6 O at 2.62–2.81 Å; Ag has 2 O at 2.07 Å; Pb has 4 or 6 O at 2.15–2.59 Å; Au has 2 O at 2.00 Å.
Volume 18.01 Å³/atom. Energy 0.0 meV/atom.

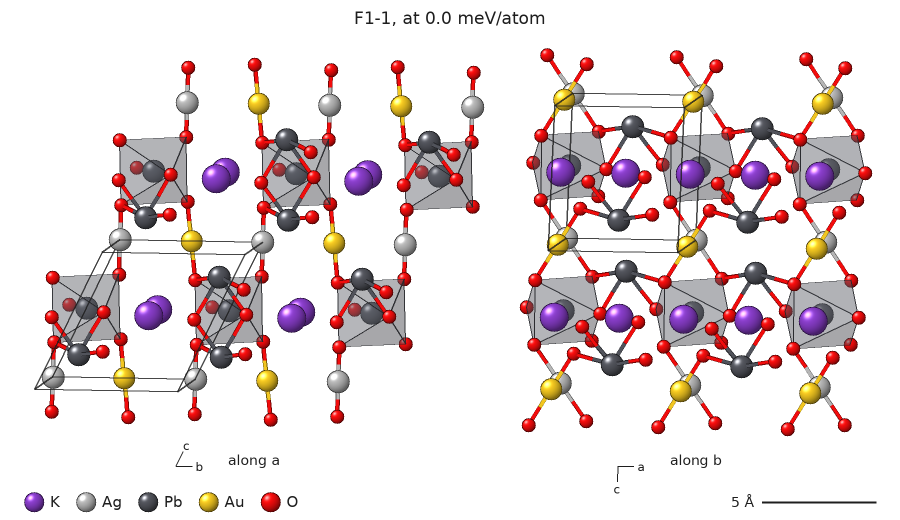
F1-1, at 0.0 meV/atom, seen along a (left) and along b (right), with its conventional cell outlined. Polyhedra are drawn round Pb where four to nine neighbours enclose it, and the bonds of K are left out.

The special quasirandom structure of F1, relaxed:
P1; a 8.725, b 8.755, c 9.579, α 78.5, β 78.2, γ 88.5
K 0.333 0.836 0.333
K 0.173 0.660 0.167
K 0.998 0.501 0.001
K 0.832 0.334 0.833
K 0.667 0.168 0.667
K 0.504 0.001 0.501
Ag 0.000 0.998 0.002
Ag 0.667 0.668 0.668
Ag 0.168 0.169 0.667
Pb 0.645 0.852 0.997
Pb 0.023 0.812 0.670
Pb 0.335 0.836 0.834
Pb 0.313 0.522 0.666
Pb 0.687 0.481 0.337
Pb 0.998 0.497 0.500
Pb 0.981 0.187 0.332
Pb 0.357 0.148 0.000
Pb 0.670 0.168 0.167
Au 0.836 0.833 0.334
Au 0.502 0.500 0.996
Au 0.336 0.331 0.337
O 0.017 0.747 0.424
O 0.654 0.918 0.245
O 0.251 0.514 0.426
O 0.419 0.149 0.247
O 0.287 0.785 0.625
O 0.381 0.882 0.043
O 0.683 0.418 0.087
O 0.321 0.585 0.906
O 0.919 0.188 0.091
O 0.085 0.814 0.905
O 0.952 0.451 0.292
O 0.049 0.549 0.707
O 0.351 0.085 0.764
O 0.981 0.249 0.576
O 0.585 0.854 0.762
O 0.747 0.481 0.574
O 0.619 0.116 0.961
O 0.717 0.218 0.374
K has 6 O at 2.62–2.85 Å; Ag has 2 O at 2.05–2.06 Å; Pb has 4 or 6 O at 2.14–2.58 Å; Au has 2 O at 2.00–2.01 Å.
Volume 17.99 Å³/atom. Energy +2.2 meV/atom.

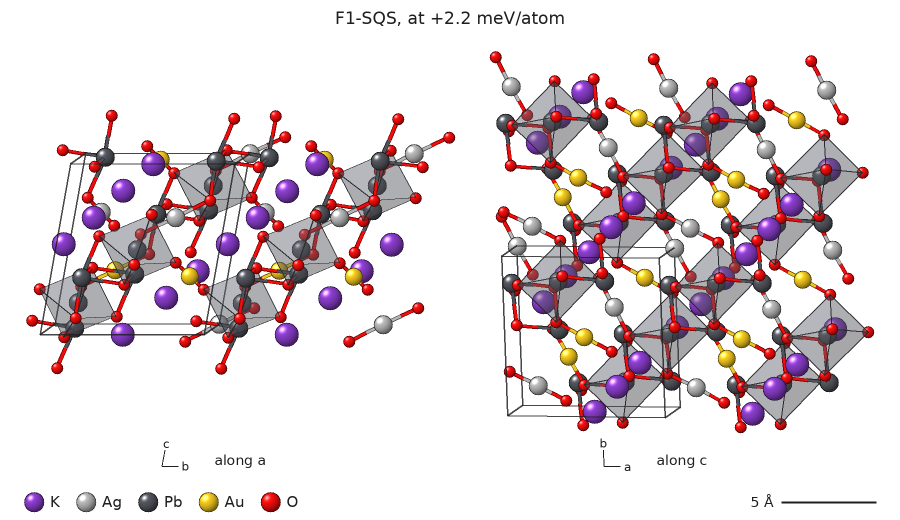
F1-SQS, at +2.2 meV/atom, seen along a (left) and along c (right), with its conventional cell outlined. Polyhedra are drawn round Pb where four to nine neighbours enclose it, and the bonds of K are left out.

## Framework F2

Framework F2 was taken from state S10. In its cell of 52 atoms, K and Pb share sites and Ag and Au share sites, which gives 8817900 arrangements. With the shared sites taken as alike it has space group P-1, and 4 symmetry operations map the cell on itself. 793 distinct ones were relaxed. A lattice cluster expansion proposed most of them, by importance sampling, but every energy is the potential's own. In 36 the atoms left the framework as they relaxed.

At 300 K, kT = 0.02585 eV. For F2, the 10 largest terms g exp(−ΔE/kT), with ΔE in eV for the cell of 52 atoms above its lowest ordering, and g the number of arrangements that an ordering stands for:
1 × exp(−0.0000/0.02585) = 1
4 × exp(−0.1005/0.02585) = 0.08193
4 × exp(−0.1010/0.02585) = 0.0803
4 × exp(−0.1215/0.02585) = 0.03643
2 × exp(−0.1046/0.02585) = 0.03502
2 × exp(−0.1197/0.02585) = 0.01954
4 × exp(−0.1406/0.02585) = 0.01738
4 × exp(−0.1470/0.02585) = 0.01359
4 × exp(−0.1531/0.02585) = 0.0107
2 × exp(−0.1383/0.02585) = 0.009492
The other 783 orderings add 0.04074.
Z = 1.345, so F = −kT ln Z = -0.0077 eV for the cell, or -0.15 meV/atom. The mean ΔE is 0.0305 eV, so S = ln Z + ⟨ΔE⟩/kT = 0.296 + 1.179 = 1.476 k for the cell, against ln 8817900 = 15.992 k for a random arrangement.

At 900 K, kT = 0.07756 eV. For F2, the 10 largest terms g exp(−ΔE/kT), with ΔE in eV for the cell of 52 atoms above its lowest ordering, and g the number of arrangements that an ordering stands for:
2008 × exp(−0.5696/0.07756) = 1.298
4 × exp(−0.1005/0.07756) = 1.094
4 × exp(−0.1010/0.07756) = 1.087
1 × exp(−0.0000/0.07756) = 1
4 × exp(−0.1215/0.07756) = 0.8353
4 × exp(−0.1406/0.07756) = 0.6527
4 × exp(−0.1470/0.07756) = 0.6014
4 × exp(−0.1531/0.07756) = 0.5553
2 × exp(−0.1046/0.07756) = 0.5193
22.39 × exp(−0.2956/0.07756) = 0.4954
The other 783 orderings add 7.902.
Z = 16.04, so F = −kT ln Z = -0.2152 eV for the cell, or -4.14 meV/atom. The mean ΔE is 0.2353 eV, so S = ln Z + ⟨ΔE⟩/kT = 2.775 + 3.033 = 5.808 k for the cell, against ln 8817900 = 15.992 k for a random arrangement.

For F2 against temperature: the mean energy and the free energy of the arrangements (meV/atom above the lowest state, without vibrations), their entropy and heat capacity (k per atom), the lowest ordering's share, and the Warren–Cowley parameters of nearest shared sites (K-Ag, K-Au, K-Pb, Ag-Au, Ag-Pb, Au-Pb), which are negative where unlike neighbours are commoner than by chance. Where the atoms' sizes differ much, that shell can miss the longer bonds, and since the parameters are normalised by the overall composition they can then pass their usual bounds. An ordering's symmetry copies count as arrangements here. A random arrangement's entropy is 0.308 k per atom.
100 K: E +11.3, F +11.3, S 0.000, C 0.000, lowest 100%, α -0.03 0.49 0.44 -1.00 0.06 -0.37
200 K: E +11.4, F +11.3, S 0.005, C 0.028, lowest 96%, α -0.02 0.48 0.44 -0.97 0.06 -0.36
300 K: E +11.9, F +11.2, S 0.028, C 0.083, lowest 74%, α 0.02 0.44 0.44 -0.80 0.03 -0.34
450 K: E +13.0, F +10.6, S 0.061, C 0.070, lowest 37%, α 0.11 0.35 0.44 -0.50 -0.03 -0.28; 1.1% rests on samples worth 6 independent ones
600 K: E +13.8, F +9.7, S 0.080, C 0.063, lowest 19%, α 0.16 0.29 0.42 -0.35 -0.06 -0.24; 5.4% rests on samples worth 8 independent ones
750 K: E +14.7, F +8.5, S 0.095, C 0.080, lowest 11%, α 0.17 0.26 0.38 -0.30 -0.08 -0.22; 14% rests on samples worth 9 independent ones
900 K: E +15.9, F +7.2, S 0.112, C 0.097, lowest 6.2%, α 0.17 0.24 0.33 -0.30 -0.08 -0.20; 27% rests on samples worth 8 independent ones
1050 K: E +17.2, F +5.7, S 0.127, C 0.100, lowest 3.8%, α 0.15 0.24 0.28 -0.32 -0.07 -0.19; 40% rests on samples worth 7 independent ones
1200 K: E +18.4, F +3.9, S 0.140, C 0.092, lowest 2.4%, α 0.13 0.23 0.23 -0.35 -0.06 -0.18; 52% rests on samples worth 6 independent ones
1500 K: E +20.5, F +0.1, S 0.158, C 0.072, lowest 1.1%, α 0.10 0.23 0.16 -0.38 -0.05 -0.17; 69% rests on samples worth 6 independent ones
1800 K: E +22.2, F -4.2, S 0.171, C 0.063, lowest 0.5%, α 0.08 0.23 0.12 -0.39 -0.04 -0.17; 79% rests on samples worth 7 independent ones

The lowest ordering of F2:
P1; a 5.947, b 7.009, c 11.722, α 83.4, β 88.2, γ 86.4
K 0.022 0.250 0.253
K 0.522 0.248 0.253
K 0.261 0.822 0.787
K 0.784 0.672 0.718
Ag 0.522 0.748 0.253
Ag 0.522 0.247 0.753
Pb 0.072 0.729 0.088
Pb 0.971 0.768 0.416
Pb 0.434 0.972 0.498
Pb 0.913 0.176 0.567
Pb 0.131 0.319 0.940
Pb 0.610 0.524 0.008
Au 0.613 0.022 0.013
Au 0.430 0.474 0.493
O 0.782 0.244 0.050
O 0.261 0.251 0.456
O 0.750 0.570 0.169
O 0.294 0.927 0.336
O 0.273 0.437 0.088
O 0.770 0.060 0.417
O 0.606 0.694 0.522
O 0.438 0.802 0.983
O 0.581 0.019 0.655
O 0.463 0.476 0.850
O 0.101 0.885 0.575
O 0.943 0.611 0.931
K has 5 or 6 O at 2.54–2.86 Å; Ag has 2 O at 2.08 Å; Pb has 4 or 6 O at 2.13–2.52 Å; Au has 2 O at 1.99–2.00 Å.
Volume 18.63 Å³/atom. Energy +11.3 meV/atom.

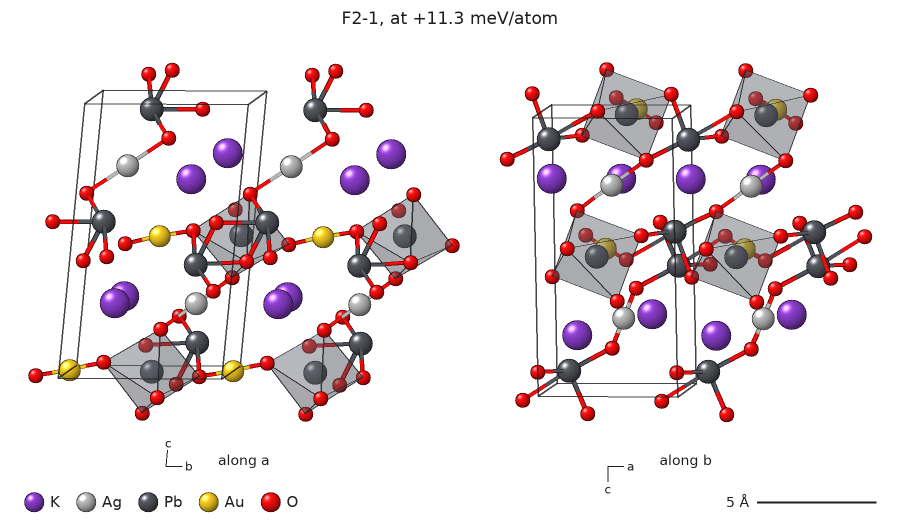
F2-1, at +11.3 meV/atom, seen along a (left) and along b (right), with its conventional cell outlined. Polyhedra are drawn round Pb where four to nine neighbours enclose it, and the bonds of K are left out.

The special quasirandom structure of F2, relaxed:
P1; a 8.675, b 9.656, c 12.696, α 72.0, β 73.5, γ 84.1
K 0.069 0.038 0.593
K 0.927 0.851 0.410
K 0.559 0.654 0.061
K 0.964 0.617 0.003
K 0.288 0.105 0.284
K 0.895 0.961 0.921
K 0.710 0.793 0.755
K 0.482 0.038 0.743
Ag 0.249 0.759 0.733
Ag 0.722 0.318 0.999
Ag 0.233 0.745 0.246
Ag 0.280 0.691 0.497
Pb 0.391 0.437 0.908
Pb 0.219 0.292 0.716
Pb 0.511 0.949 0.498
Pb 0.972 0.549 0.770
Pb 0.637 0.921 0.222
Pb 0.611 0.581 0.583
Pb 0.008 0.446 0.506
Pb 0.401 0.333 0.423
Pb 0.156 0.434 0.215
Pb 0.084 0.185 0.037
Pb 0.476 0.059 0.996
Pb 0.767 0.566 0.300
Au 0.756 0.263 0.761
Au 0.235 0.819 0.999
Au 0.758 0.248 0.250
Au 0.756 0.197 0.503
O 0.760 0.536 0.911
O 0.243 0.468 0.540
O 0.003 0.768 0.782
O 0.493 0.772 0.657
O 0.152 0.379 0.888
O 0.865 0.608 0.578
O 0.298 0.909 0.466
O 0.672 0.095 0.062
O 0.038 0.594 0.321
O 0.419 0.898 0.182
O 0.638 0.784 0.404
O 0.320 0.224 0.060
O 0.242 0.039 0.945
O 0.724 0.986 0.536
O 0.521 0.248 0.838
O 0.990 0.273 0.675
O 0.601 0.913 0.918
O 0.380 0.131 0.559
O 0.788 0.406 0.481
O 0.250 0.603 0.048
O 0.593 0.086 0.308
O 0.909 0.418 0.196
O 0.154 0.298 0.424
O 0.802 0.787 0.149
K has 3 to 6 O at 2.51–3.07 Å (uncounted ones from 3.15); Ag has 2 O at 2.04–2.15 Å; Pb has 3 to 6 O at 2.02–2.72 Å (uncounted ones from 2.72); Au has 2 O at 1.98–2.04 Å.
Volume 18.64 Å³/atom. Energy +93.1 meV/atom.

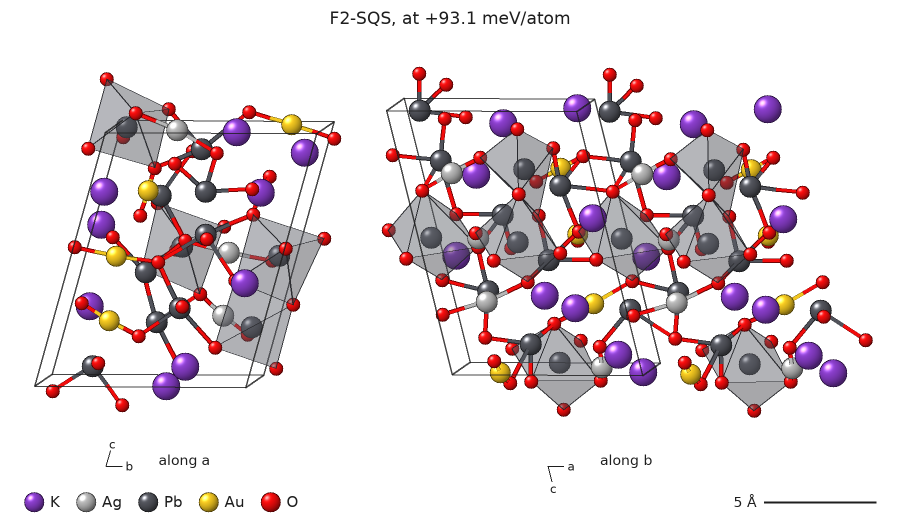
F2-SQS, at +93.1 meV/atom, seen along a (left) and along b (right), with its conventional cell outlined. Polyhedra are drawn round Pb where four to nine neighbours enclose it, and the bonds of K are left out.

## Framework F3

Framework F3 was taken from state S11. In its cell of 52 atoms, K and Pb share sites and Ag and Au share sites, which gives 8817900 arrangements. With the shared sites taken as alike it has space group P1, and 1 symmetry operations map the cell on itself. 812 distinct ones were relaxed. A lattice cluster expansion proposed most of them, by importance sampling, but every energy is the potential's own. In 112 the atoms left the framework as they relaxed.

At 300 K, kT = 0.02585 eV. For F3, the 10 largest terms g exp(−ΔE/kT), with ΔE in eV for the cell of 52 atoms above its lowest ordering, and g the number of arrangements that an ordering stands for:
1 × exp(−0.0000/0.02585) = 1
1 × exp(−0.0003/0.02585) = 0.99
1 × exp(−0.0509/0.02585) = 0.1398
1 × exp(−0.0509/0.02585) = 0.1396
1 × exp(−0.0509/0.02585) = 0.1396
1 × exp(−0.0511/0.02585) = 0.1384
1 × exp(−0.0512/0.02585) = 0.1382
1 × exp(−0.0513/0.02585) = 0.1376
1 × exp(−0.0513/0.02585) = 0.1373
1 × exp(−0.0513/0.02585) = 0.1373
The other 802 orderings add 1.797.
Z = 4.895, so F = −kT ln Z = -0.0411 eV for the cell, or -0.79 meV/atom. The mean ΔE is 0.0363 eV, so S = ln Z + ⟨ΔE⟩/kT = 1.588 + 1.405 = 2.993 k for the cell, against ln 8817900 = 15.992 k for a random arrangement.

At 900 K, kT = 0.07756 eV. For F3, the 10 largest terms g exp(−ΔE/kT), with ΔE in eV for the cell of 52 atoms above its lowest ordering, and g the number of arrangements that an ordering stands for:
1 × exp(−0.0000/0.07756) = 1
1 × exp(−0.0003/0.07756) = 0.9967
1 × exp(−0.0509/0.07756) = 0.5191
1 × exp(−0.0509/0.07756) = 0.5187
1 × exp(−0.0509/0.07756) = 0.5187
1 × exp(−0.0511/0.07756) = 0.5173
1 × exp(−0.0512/0.07756) = 0.517
1 × exp(−0.0513/0.07756) = 0.5163
1 × exp(−0.0513/0.07756) = 0.5159
1 × exp(−0.0513/0.07756) = 0.5159
The other 802 orderings add 12.72.
Z = 18.85, so F = −kT ln Z = -0.2278 eV for the cell, or -4.38 meV/atom. The mean ΔE is 0.0713 eV, so S = ln Z + ⟨ΔE⟩/kT = 2.937 + 0.919 = 3.856 k for the cell, against ln 8817900 = 15.992 k for a random arrangement.

For F3 against temperature: the mean energy and the free energy of the arrangements (meV/atom above the lowest state, without vibrations), their entropy and heat capacity (k per atom), the lowest ordering's share, and the Warren–Cowley parameters of nearest shared sites (K-Ag, K-Au, K-Pb, Ag-Au, Ag-Pb, Au-Pb), which are negative where unlike neighbours are commoner than by chance. Where the atoms' sizes differ much, that shell can miss the longer bonds, and since the parameters are normalised by the overall composition they can then pass their usual bounds. An ordering's symmetry copies count as arrangements here. A random arrangement's entropy is 0.308 k per atom.
100 K: E 0.0, F -0.1, S 0.016, C 0.015, lowest 50%, α 0.20 0.20 -0.04 -0.99 -0.14 -0.14
200 K: E +0.4, F -0.3, S 0.041, C 0.048, lowest 34%, α 0.20 0.20 -0.04 -0.83 -0.14 -0.14
300 K: E +0.7, F -0.8, S 0.058, C 0.033, lowest 20%, α 0.20 0.20 -0.04 -0.65 -0.14 -0.14
450 K: E +1.0, F -1.6, S 0.067, C 0.016, lowest 12%, α 0.20 0.20 -0.04 -0.50 -0.14 -0.14
600 K: E +1.2, F -2.5, S 0.071, C 0.010, lowest 8.1%, α 0.20 0.20 -0.04 -0.42 -0.14 -0.14
750 K: E +1.3, F -3.4, S 0.073, C 0.007, lowest 6.3%, α 0.20 0.20 -0.04 -0.37 -0.14 -0.14
900 K: E +1.4, F -4.4, S 0.074, C 0.010, lowest 5.3%, α 0.20 0.20 -0.04 -0.34 -0.14 -0.14
1050 K: E +1.6, F -5.3, S 0.076, C 0.018, lowest 4.6%, α 0.20 0.20 -0.04 -0.32 -0.14 -0.14; 1.2% rests on samples worth 25 independent ones
1200 K: E +1.9, F -6.3, S 0.080, C 0.033, lowest 4.1%, α 0.20 0.20 -0.04 -0.29 -0.14 -0.14; 3.1% rests on samples worth 27 independent ones
1500 K: E +3.3, F -8.5, S 0.091, C 0.076, lowest 3.2%, α 0.20 0.20 -0.05 -0.26 -0.14 -0.14; 12% rests on samples worth 29 independent ones
1800 K: E +5.8, F -11.1, S 0.109, C 0.114, lowest 2.4%, α 0.21 0.21 -0.07 -0.22 -0.14 -0.14; 26% rests on samples worth 31 independent ones

The lowest ordering of F3:
P1; a 5.937, b 6.978, c 22.863, α 85.8, β 83.8, γ 85.5
K 0.622 0.756 0.876
K 0.122 0.757 0.876
K 0.873 0.259 0.626
K 0.373 0.258 0.626
K 0.123 0.758 0.376
K 0.623 0.759 0.376
K 0.371 0.259 0.126
K 0.872 0.258 0.126
Ag 0.122 0.257 0.876
Ag 0.373 0.758 0.626
Ag 0.623 0.259 0.376
Ag 0.871 0.758 0.126
Pb 0.700 0.223 0.788
Pb 0.543 0.290 0.963
Pb 0.247 0.007 0.751
Pb 0.951 0.725 0.538
Pb 0.794 0.790 0.713
Pb 0.498 0.509 0.501
Pb 0.199 0.226 0.288
Pb 0.046 0.292 0.464
Pb 0.747 0.009 0.251
Pb 0.449 0.724 0.038
Pb 0.294 0.792 0.214
Pb 0.996 0.507 0.001
Au 0.996 0.007 0.001
Au 0.248 0.507 0.751
Au 0.498 0.009 0.501
Au 0.747 0.509 0.251
O 0.878 0.439 0.920
O 0.365 0.074 0.832
O 0.834 0.788 0.978
O 0.410 0.727 0.773
O 0.341 0.583 0.960
O 0.902 0.930 0.791
O 0.129 0.940 0.670
O 0.617 0.576 0.582
O 0.085 0.287 0.728
O 0.661 0.228 0.524
O 0.592 0.083 0.711
O 0.153 0.433 0.541
O 0.380 0.441 0.420
O 0.865 0.077 0.332
O 0.335 0.789 0.478
O 0.909 0.729 0.273
O 0.843 0.584 0.461
O 0.402 0.933 0.291
O 0.628 0.941 0.170
O 0.114 0.576 0.082
O 0.584 0.289 0.228
O 0.159 0.227 0.023
O 0.092 0.085 0.211
O 0.651 0.431 0.041
K has 6 O at 2.62–2.81 Å; Ag has 2 O at 2.07 Å; Pb has 4 or 6 O at 2.15–2.59 Å; Au has 2 O at 2.00 Å.
Volume 18.01 Å³/atom. Energy 0.0 meV/atom.

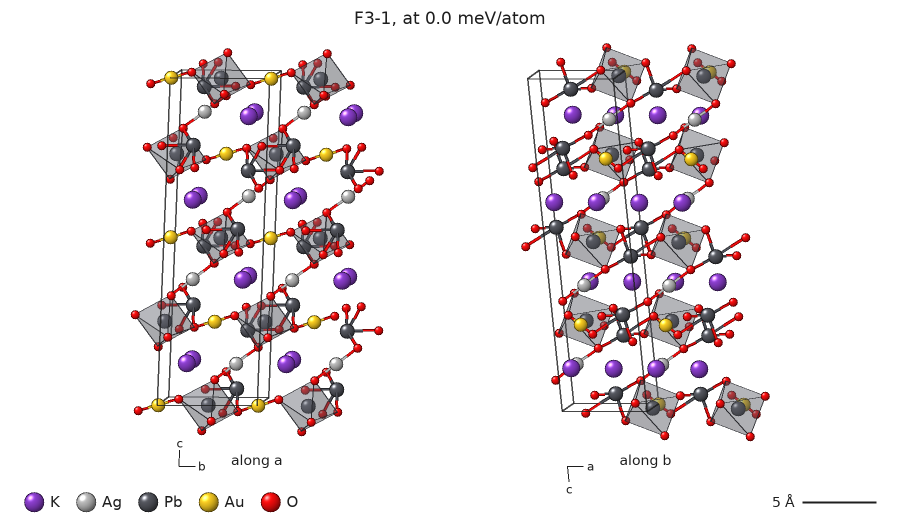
F3-1, at 0.0 meV/atom, seen along a (left) and along b (right), with its conventional cell outlined. Polyhedra are drawn round Pb where four to nine neighbours enclose it, and the bonds of K are left out.

The special quasirandom structure of F3, relaxed:
P1; a 6.182, b 6.940, c 22.429, α 85.6, β 85.8, γ 87.8
K 0.626 0.671 0.878
K 0.538 0.220 0.964
K 0.127 0.761 0.883
K 0.932 0.778 0.561
K 0.498 0.539 0.498
K 0.017 0.350 0.462
K 0.710 0.062 0.256
K 0.396 0.261 0.121
Ag 0.228 0.467 0.755
Ag 0.370 0.659 0.641
Ag 0.479 0.013 0.472
Ag 0.903 0.776 0.127
Pb 0.717 0.185 0.787
Pb 0.234 0.969 0.748
Pb 0.926 0.261 0.625
Pb 0.747 0.747 0.722
Pb 0.440 0.206 0.603
Pb 0.197 0.312 0.293
Pb 0.047 0.871 0.372
Pb 0.542 0.699 0.357
Pb 0.511 0.693 0.044
Pb 0.238 0.863 0.218
Pb 0.015 0.482 0.003
Pb 0.891 0.276 0.131
Au 0.972 0.977 0.010
Au 0.132 0.243 0.875
Au 0.640 0.276 0.374
Au 0.809 0.571 0.244
O 0.916 0.410 0.919
O 0.344 0.070 0.831
O 0.819 0.755 0.981
O 0.394 0.701 0.780
O 0.331 0.576 0.974
O 0.893 0.897 0.795
O 0.119 0.854 0.672
O 0.636 0.478 0.611
O 0.059 0.243 0.724
O 0.662 0.170 0.522
O 0.573 0.040 0.714
O 0.166 0.429 0.570
O 0.359 0.424 0.385
O 0.941 0.163 0.358
O 0.295 0.817 0.431
O 0.980 0.759 0.287
O 0.809 0.717 0.423
O 0.303 0.992 0.305
O 0.715 0.025 0.140
O 0.079 0.526 0.100
O 0.659 0.402 0.194
O 0.111 0.195 0.044
O 0.097 0.155 0.202
O 0.701 0.413 0.052
K has 4 to 6 O at 2.56–3.30 Å (uncounted ones from 3.36); Ag has 2 O at 2.05–2.13 Å; Pb has 3 to 6 O at 2.07–2.70 Å; Au has 2 O at 1.97–2.05 Å.
Volume 18.39 Å³/atom. Energy +77.4 meV/atom.

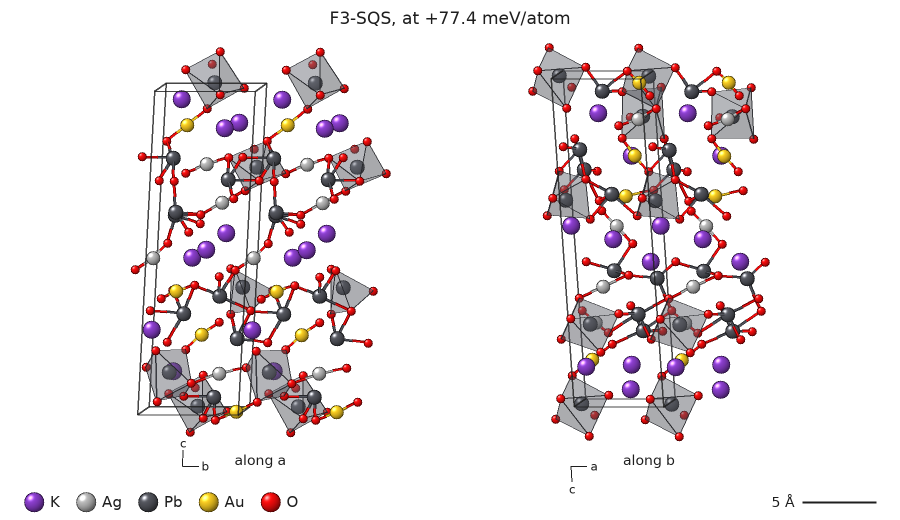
F3-SQS, at +77.4 meV/atom, seen along a (left) and along b (right), with its conventional cell outlined. Polyhedra are drawn round Pb where four to nine neighbours enclose it, and the bonds of K are left out.

## Competing phases

367 phases of these elements were relaxed in the same potential. They are known or predicted structures, some with an element swapped. The lowest mixture of them with the composition K2AgPb3AuO6, by shares of the atoms, with formation energies in eV per atom:
0.0769 of PbO (Pbcm), -1.1019
0.3077 of KPbO2 (P-1), -1.3221
0.1538 of AgAu (P4/mmm), -0.0699
0.4615 of K2Pb3O7 (Pnma), -1.2029
The mixture's formation energy is -1.0575 and that of the lowest state of K2AgPb3AuO6 is -0.9651 eV per atom, so the crystal lies 92.4 meV/atom above the mixture at 0 K, without zero-point energy. At 0 K in this potential, K2AgPb3AuO6 is unstable against decomposition into PbO, KPbO2, AgAu and K2Pb3O7. A competing phase that the list lacks would raise that height.

Other phases, with the space group that each started in, its formation energy in eV per atom and its height in meV per atom above that mixture's plane, which isn't unique, as the mixture has fewer phases than elements:
Ag3Au5 (Cmmm) -0.062, 0
Ag2Au3 (P4/m) -0.063, 0
K2Pb4O7 (P-1) -1.216, +1
AgAu (Imma) -0.069, +1
Ag3Au7 (C2/m) -0.055, +1
AgAu3 (Pm-3m) -0.052, +1
Ag3Au4 (Immm) -0.064, +1
AgAu2 (Immm) -0.057, +2
PbO (Pbcm) -1.099, +3
PbO (Pca21) -1.099, +3
AgAu3 (I4/mmm) -0.050, +3
Ag3Au8 (C2/m) -0.051, +4
Ag5Au7 (P-1) -0.061, +4
Ag4Au3 (Immm) -0.065, +10
AgAu4 (I4/m) -0.040, +10
Ag4Au5 (I4/mmm) -0.056, +11
AgAu3 (P63/mmc) -0.043, +11
Pb3O4 (P42/mbc) -1.050, +12
Pb3O4 (Pbam) -1.050, +12
Ag2Au7 (P-31m) -0.038, +14
Ag3Au13 (Amm2) -0.036, +14
Ag3Au2 (C2/m) -0.062, +14
K2PbO3 (P63/mcm) -1.381, +14
Ag2Au5 (C2/c) -0.041, +15
AgAu (R-3m) -0.054, +16
Ag5Au4 (I4/mmm) -0.056, +18
Ag5Au3 (I-4m2) -0.059, +19
AgAu7 (Fm-3m) -0.027, +19
AgAu8 (I4/mmm) -0.023, +21
Ag2Au (Immm) -0.060, +21
AgAu5 (Cm) -0.022, +25
Ag7Au3 (C2/m) -0.055, +28
Ag7Au5 (Pmm2) -0.046, +29
Ag8Au3 (C2/m) -0.053, +32
K2PbO3 (Pnma) -1.363, +32
K2PbO3 (Cmc21) -1.361, +34
Ag3Au (I4/mmm) -0.051, +36
Ag3Au (Pm-3m) -0.051, +36
Au (Fm-3m) 0.000, +37
Au (Immm) 0.000, +37
Ag5Au2 (C2/c) -0.045, +40
K3AgPb2O6 (C2/m) -1.175, +41
Ag3Au (P63/mmc) -0.045, +42
Pb3O4 (Pbam) -1.021, +42
Pb2O3 (P21/c) -1.003, +44
Au (P63/mmc) 0.009, +46
Au (Cmcm) 0.009, +46
K2Pb2O3 (I213) -1.347, +46
Ag4Au (I4/m) -0.042, +48
Ag7Au2 (P-31m) -0.036, +52
Pb5O6 (P21/c) -1.023, +54
Ag13Au3 (Amm2) -0.036, +55
AgAu6 (R-3) 0.011, +57
Ag5Au (Cmmm) -0.034, +57
Pb2O3 (P21/m) -0.981, +66
Ag13Au2 (P-1) -0.026, +68
Ag7Au (Fm-3m) -0.026, +68
Ag8Au (I4/mmm) -0.024, +72
Ag6Au5 (C2/m) 0.014, +87
KPb4O8 (Cm) -1.016, +91
K4Pb3O8 (R-3m) -1.223, +95
KPb6O12 (I4/m) -0.979, +97
K2Pb2O3 (R-3m) -1.294, +99
Ag6Au (R-3m) 0.006, +100
Ag (Fm-3m) 0.000, +103
Ag (P63/mmc) 0.001, +104
Ag (P63/mmc) 0.004, +107
K4PbO4 (P-1) -1.413, +111
PbO2 (Pbcn) -0.898, +112
PbO2 (P42/mnm) -0.896, +114
Ag2PbO2 (C2/c) -0.526, +121
Pb3O5 (Cmce) -0.904, +129
KPb2O4 (Fd-3m) -1.059, +130
KAuO2 (Pmmm) -0.850, +137
K2PbO2 (P-1) -1.371, +138
KAuO2 (C2/m) -0.839, +148
KAuO2 (Cmcm) -0.837, +150
Ag5Pb2O6 (P-31m) -0.476, +157
Ag5Pb2O6 (P31m) -0.476, +157
Ag33Pb14O42 (P-1) -0.483, +162
Ag7Pb3O9 (C2/m) -0.483, +164
Ag7Pb3O9 (P-1) -0.483, +164
Ag9Pb4O12 (P21/c) -0.487, +167
Ag13Pb6O18 (P1) -0.489, +173
K4PbO4 (Cmcm) -1.349, +175
AgPbO2 (C2/m) -0.607, +176
KAuO (I4/mmm) -0.860, +180
AgPbO2 (P2/m) -0.598, +186
KAg6Au6 (Immm) -0.050, +188
Ag2PbO3 (P6322) -0.489, +188
PbAuO2 (P-1) -0.570, +197
K3AuO3 (P21/c) -1.126, +201
K6Pb2O5 (P-1) -1.363, +209
K3AuO3 (P42/mnm) -1.112, +215
PbAu2O4 (I41/a) -0.463, +216
KAgO (I4/mmm) -0.844, +219
K2Ag2Au15 (R-3m) -0.058, +220
KAu12 (I4/mmm) 0.012, +220
KAg8Au4 (I4/mmm) -0.025, +224
Ag3O (P-31m) -0.056, +228
PbAu2O2 (C2/c) -0.382, +239
K3Au2O4 (Cmcm) -0.880, +248
K4PbO3 (Pbca) -1.349, +262
KAg3O2 (Ibam) -0.439, +265
K2AuO2 (I4/mmm) -0.976, +266
K6PbO5 (Cmcm) -1.313, +275
Ag8Pb (I4/mmm) 0.037, +282
KAu5 (P6/mmm) -0.120, +287
Ag2O (Pn-3m) -0.055, +289
Ag2O (Cmce) -0.055, +289
K3AuO2 (P41212) -1.119, +292
Ag2O (Ibam) -0.036, +308
KAgO2 (Pmmm) -0.695, +308
K3AuO2 (P42/mnm) -1.101, +309
K7Ag3O8 (P1) -0.951, +312
K3Ag2O4 (Cmcm) -0.829, +314
K5AuO4 (P4/n) -1.147, +317
KAgO2 (C2/m) -0.686, +318
KAgO2 (P21/c) -0.686, +318
K4Ag3O6 (C2/m) -0.780, +320
K3AgO3 (P21/c) -1.016, +320
KAgO2 (Cmcm) -0.683, +321
KPbAu10 (Pmmm) -0.012, +321
K4AuO4 (I4/m) -1.052, +323
KO (Cmce) -1.216, +326
KO (Immm) -1.215, +327
AgAuO2 (P21/c) -0.114, +335
KAg2Au3 (P6/mmm) -0.092, +337
KAg12 (I4/mmm) 0.076, +344
KO (P-62m) -1.196, +346
PbAu5 (P6/mmm) 0.086, +346
AgAuO2 (Pmna) -0.094, +354
K3AgO2 (P212121) -1.056, +365
KAu2O4 (I41/a) -0.431, +374
K2Ag5Au5 (Pmmm) -0.059, +376
PbAu3O6 (C2/m) -0.260, +385
K3AgO2 (Ibam) -1.034, +388
K2Au7 (R-3m) -0.139, +392
Pb2Au7 (R-3m) 0.060, +395
KO2 (Immm) -0.906, +398
AgAuO2 (Pmmm) -0.049, +399
K2O3 (I-43d) -0.999, +400
KO2 (C2/m) -0.903, +401
KO2 (I4/mmm) -0.903, +401
KAg3Au2 (P6/mmm) -0.039, +401
K2Ag17 (R-3m) 0.072, +402
KPb2Au9 (R-3m) -0.041, +404
Ag2O (P-3m1) 0.062, +406
KO2 (P21/c) -0.894, +410
PbAu3 (C2/m) 0.047, +419
PbAu4 (I4/mmm) 0.118, +422
Ag4O3 (I41/amd) 0.021, +434
KAu3 (R-3m) -0.145, +447
AgAu2O4 (I41/a) -0.046, +452
Ag4O3 (P4/mmm) 0.040, +454
K3Ag2Au7 (R-3m) -0.139, +464
AgO (P21/c) 0.000, +465
AgO (I41/a) 0.003, +468
Ag6PbO8 (Fm-3m) -0.097, +478
K3AgAu8 (R3m) -0.118, +480
AuO (C2/c) 0.049, +481
AuO (P21/c) 0.049, +481
Au2O3 (Fdd2) -0.025, +486
PbAu2 (Pbcn) 0.009, +493
PbAu2 (Fd-3m) 0.009, +493
AgO (C2/c) 0.040, +505
AgO (Cccm) 0.040, +505
AuO (I41/a) 0.075, +507
KAg5 (P6/mmm) 0.063, +525
Au3O4 (P21/c) 0.062, +550
KO3 (I4/mcm) -0.628, +557
K5Au3O2 (Pbam) -0.734, +572
KO3 (Imm2) -0.613, +572
K3Au7 (Cmmm) -0.127, +577
Ag2Pb (Fd-3m) 0.056, +583
KAu2 (P63/mmc) -0.182, +595
K2O (Fm-3m) -1.182, +599
K2O (Pbca) -1.182, +599
K2O (Immm) -1.182, +599
KAu2 (Fd-3m) -0.178, +599
Pb2Au3 (Fdd2) 0.041, +614
Ag3O4 (P21/c) 0.097, +614
KO4 (Immm) -0.486, +627
K2Ag7 (R-3m) 0.069, +651
Pb3Au4 (Cmcm) 0.044, +655
K2AgAu3 (C2/m) -0.128, +660
K2O9 (P21/c) -0.427, +660
Pb6Au7 (R-3m) 0.012, +668
Ag2O3 (Fdd2) 0.132, +670
Pb5Au6 (Cmmm) 0.049, +695
KPb2Au4 (I4/mcm) -0.033, +704
K7Au5O2 (Immm) -0.554, +706
PbAu (Cm) 0.008, +715
K3PbAu5 (Imma) -0.207, +719
PbAu (P63/mmc) 0.027, +733
K2Au3 (Cmce) -0.183, +742
K2Au3 (Immm) -0.181, +744
Ag7Pb6 (R-3m) 0.060, +750
KO8 (P1) -0.234, +752
KO8 (Cm) -0.214, +772
K3AuO (Pm-3m) -0.752, +775
K5AuO2 (Cmcm) -0.844, +778
KO8 (C2) -0.200, +786
KAg3 (R-3m) 0.149, +790
K8Au2O3 (C2/m) -0.794, +792
K2PbAu3 (Pmma) -0.194, +806
K10Au4O3 (I4/mmm) -0.672, +811
K2Ag3Au (C2/m) 0.011, +821
K4Pb2Au7 (R-3m) -0.101, +825
K2AgAu2 (Immm) -0.113, +826
K7Au3O2 (I4/mmm) -0.638, +826
O2 (C2/m) 0.000, +827
KPb3Au3 (Pmmn) -0.100, +828
Pb5Au4 (C2/m) 0.047, +829
O2 (P41212) 0.003, +830
Pb4Au3 (C2/m) 0.029, +832
K3Au4 (Cmcm) -0.146, +842
K3AuO (P63/mmc) -0.684, +843
K12Au3O4 (Im-3m) -0.760, +846
K4Au2O (I4/mmm) -0.555, +864
Pb3Au2 (P63/mmc) 0.024, +865
KPb2Au2 (C2/m) -0.139, +878
K3Ag7 (Cmmm) 0.129, +878
KPb4Au4 (P42/n) 0.000, +880
KPb6Au4 (Fddd) -0.079, +891
KPb2Au2 (P21/m) -0.122, +895
KAg2 (P63/mmc) 0.081, +902
Pb7Au5 (C2/m) 0.087, +905
K3AgO (Pm-3m) -0.632, +909
Pb2Au (I4/mcm) -0.020, +910
KAg2 (Fd-3m) 0.096, +917
Pb5Au3 (Pbam) 0.047, +922
K6Au4O (P4/mnc) -0.384, +936
K6AuO2 (C2/m) -0.755, +938
AgPb4Au (I422) -0.002, +939
K2Ag2Au (Immm) -0.004, +948
K2Pb12Au7 (P-6) -0.054, +960
K3Pb4Au4 (Immm) -0.159, +970
Pb2Au (Pbca) 0.041, +971
K7Au2O2 (C2/m) -0.619, +975
K3Ag5Pb (Imma) 0.015, +978
AgPb2 (I4/mcm) 0.026, +978
K7Ag3O2 (Cmmm) -0.499, +981
K8Au6O (R-3) -0.289, +985
KPb6Au3 (P21/m) -0.074, +989
KAu (P63/mmc) -0.145, +1002
KAu (Cmcm) -0.133, +1014
Pb5Au2 (C2/c) 0.029, +1023
Pb3Au (I-42m) -0.011, +1031
KAu (Pm-3m) -0.113, +1034
K9Au3O2 (P-3m1) -0.537, +1040
KPbAu (Pnma) -0.182, +1042
K14Au6O3 (P3) -0.442, +1050
K3O (P-1) -0.850, +1050
K2Ag3 (Immm) 0.098, +1062
KPb2Au (Cmcm) -0.196, +1066
K2Ag3 (Cmce) 0.103, +1068
K7Au4O (C2/m) -0.328, +1070
K3O (P63/mcm) -0.826, +1074
K6Au3O (R-3) -0.367, +1082
K4AgAu3 (Pmm2) -0.066, +1089
Pb4Au (P4/nbm) -0.007, +1102
AgPb3 (I-42m) 0.056, +1114
Pb4Au (Ccce) 0.013, +1122
K2AgAu (Cmcm) -0.039, +1125
K12Au5O2 (C2/m) -0.383, +1140
K5Au4 (P21/c) -0.130, +1140
K6Au5 (Immm) -0.105, +1143
K5Au4 (C2/m) -0.126, +1144
K4AgO (Cmcm) -0.512, +1148
KAgPb2 (Cmcm) -0.113, +1165
K9Ag3O2 (P-3m1) -0.421, +1171
Pb5Au (P4/mmm) 0.019, +1172
AgPb4 (P4/nbm) 0.055, +1177
K7Au3O (Cmcm) -0.339, +1183
K12Au7O (R-3) -0.224, +1185
K4Au3 (P-3) -0.108, +1198
Pb13Au2 (P-1) 0.028, +1226
K5AuO (C2/c) -0.503, +1233
K6Ag7 (R-3m) 0.140, +1237
K5Ag6 (Cmmm) 0.159, +1242
K3Au2 (C2/c) -0.126, +1243
K3Au2 (Immm) -0.117, +1252
K7Au5 (I4mm) -0.076, +1256
K12Au6O (R-3) -0.208, +1273
Pb8Au (I4/mmm) 0.048, +1275
K3Pb4Au (Pmmn) -0.256, +1284
K8Au3O (C222) -0.292, +1291
K5Au3 (P4/ncc) -0.113, +1312
K6Ag2O (Fm-3m) -0.302, +1318
KAg (R-3m) 0.138, +1318
K3AgPb4 (Pmmn) -0.214, +1334
K5AgO (C2/c) -0.412, +1334
K6AuO (C2/m) -0.427, +1374
K9O2 (P21/m) -0.622, +1375
Pb (Fm-3m) 0.000, +1377
Pb (P63/mmc) 0.005, +1381
K8Au2O (C2/m) -0.341, +1383
Pb (P63/mmc) 0.009, +1385
K3AgAu (Pmmn) 0.006, +1389
K5AgAu2 (I4/mcm) -0.039, +1394
K7Au4 (P-6m2) -0.054, +1396
K5Pb24 (I-43m) -0.110, +1419
K2Au (C2/m) -0.088, +1429
KPb12 (I4/mmm) -0.008, +1437
K5Ag4 (C2/m) 0.138, +1438
K2Pb17 (R-3m) -0.025, +1444
K3Pb11 (Immm) -0.121, +1444
KPb4 (I4/m) -0.106, +1447
K2Au (I4/mcm) -0.061, +1456
KPb2 (P63/mmc) -0.211, +1459
KPb3 (P63/mmc) -0.137, +1460
KPb3 (R-3m) -0.131, +1466
K4Pb9 (P21/m) -0.179, +1469
KPb2 (Imma) -0.190, +1480
K12AgAu5 (Immm) -0.041, +1480
K12PbAu5 (Immm) -0.109, +1483
K5Ag2Au (I4/mcm) 0.047, +1488
K8Ag2O (C2/m) -0.238, +1498
KPb3 (Pm-3m) -0.087, +1510
K6AgAu2 (Immm) -0.015, +1510
KPb (I41/acd) -0.294, +1524
K3Ag2 (Immm) 0.132, +1528
K7Au3 (P63mc) -0.046, +1545
K6PbAu2 (Immm) -0.118, +1548
K4AgAu (C2/c) 0.033, +1561
K5Au2 (C2/c) -0.060, +1563
K6O (P63/m) -0.488, +1565
K4PbAu (F-43m) -0.119, +1622
K13O2 (P-1) -0.443, +1623
K8Au3 (Pm-3m) -0.025, +1626
K2Ag (P-1) 0.095, +1634
K3Au (Cmcm) -0.053, +1649
K7O (P-6m2) -0.414, +1664
K6AgPb2 (R-3m) -0.103, +1719
K5Ag2 (C2/c) 0.118, +1759
K4Au (Ibam) -0.027, +1786
K2Pb (Fd-3m) -0.133, +1831
K9Au2 (P21/c) -0.017, +1837
K5Au (Pmma) -0.017, +1870
K5Pb2 (R-3m) -0.116, +1889
K8Pb3 (R-3m) -0.119, +1898
K3Pb (Fm-3m) -0.104, +1933
K13Au2 (P-1) -0.005, +1956
K15Pb4 (I-43d) -0.106, +1966
K7Pb2 (P-3m1) -0.080, +1981
K14PbAu (Amm2) -0.022, +2042
K13Pb2 (P-1) -0.047, +2093
K (Fm-3m) 0.000, +2257
K (R-3m) 0.001, +2259
K (P63/mmc) 0.001, +2259
K (Im-3m) 0.003, +2260

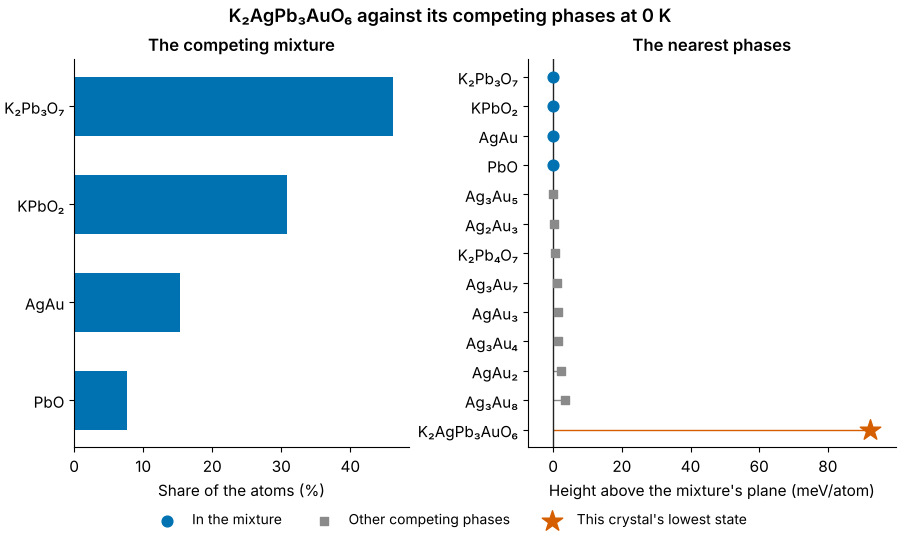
At 0 K the lowest state of K2AgPb3AuO6 lies 92.4 meV/atom above the lowest mixture of the competing phases that were tried, which by shares of the atoms is 46% K2Pb3O7, 31% KPbO2, 15% AgAu and 7.7% PbO. On the right, the lowest form of each nearby phase is set against a plane through the mixture's energies. With fewer phases than elements that plane isn't unique, so the other phases' heights depend on its choice.

## The polymorphs against temperature

A polymorph is one ordered structure, or one framework with all its orderings, and states of nearly the same structure count as one. Its free energy is its static energy, with the free energy of its own orderings if it has any, plus harmonic vibrations, which for a framework are interpolated between those of up to three orderings. The symmetry copies of a framework's lowest ordering don't count as entropy in it, though some may remain where its symmetry wasn't found. Polymorphs don't mix: at each temperature the crystal takes the one of lowest free energy. The harmonic estimate flatters floppy frameworks, above all when hot, and knows nothing of melting. Orderings are worked out for only a few frameworks at most, so any other polymorph has no entropy of mixing, and its free energy is an upper bound.

The polymorphs in order of free energy at 300 K, with the space group (at a tolerance of its own, so it can differ from the other tables') and the volume in Å³/atom of the lowest state, and the energy in meV per atom above the products: static, and then the free energy at 100, 300, 600 and 900 K:
F3, P-1, 18.01: +92.4; +90.2, +84.9, +76.6, +71.2 (orderings of one framework, which takes in F1)
F2, P-1, 18.63: +103.8; +101.5, +96.5, +87.8, +81.1 (orderings of one framework)
S30, P1, 17.94: +108.1; +106.1, +101.9, +95.8, +92.8
S41, P1, 17.86: +109.2; +106.9, +102.6, +96.1, +92.8
S66, P1, 18.24: +111.2; +108.5, +103.6, +96.2, +92.0
S47, P1, 18.26: +109.9; +107.7, +103.6, +97.4, +94.5
S64, P1, 18.26: +111.0; +108.6, +103.9, +96.9, +93.1
S54, P1, 17.79: +110.2; +108.2, +103.9, +97.7, +94.7
S62, P1, 18.30: +111.0; +108.6, +104.0, +97.2, +93.6
S56, P1, 17.81: +110.6; +108.3, +104.0, +97.7, +94.5
S76, P1, 18.28: +112.8; +110.0, +104.4, +96.1, +90.9
S70, P-1, 19.35: +112.2; +109.9, +104.4, +96.5, +91.7
S84, P1, 18.39: +113.2; +110.5, +105.0, +96.9, +92.0
S86, P1, 18.30: +113.5; +110.9, +105.8, +98.2, +93.8
S243, P1, 18.32: +121.0; +116.8, +109.5, +98.5, +90.5
S207, P21, 18.77: +119.7; +118.3, +113.7, +107.3, +104.2

Would K2AgPb3AuO6 split into other compounds? At each temperature in K, its lowest polymorph, that polymorph's free energy in meV per atom above the products', so that it splits where this is positive, and the reaction:
0 (static): S1, +92.4; 2 K2AgPb3AuO6 → PbO + 2 KPbO2 + 2 AgAu + K2Pb3O7
100: F3, +90.2; 2 K2AgPb3AuO6 → PbO + 2 KPbO2 + 2 AgAu + K2Pb3O7
200: F3, +87.5; 3 K2AgPb3AuO6 → 2 KPbO2 + 3 AgAu + K2Pb3O7 + K2Pb4O7
300: F3, +84.9; 3 K2AgPb3AuO6 → 2 KPbO2 + 3 AgAu + K2Pb3O7 + K2Pb4O7
450: F3, +80.8; 3 K2AgPb3AuO6 → 2 KPbO2 + 3 AgAu + K2Pb3O7 + K2Pb4O7
600: F3, +76.6; 3 K2AgPb3AuO6 → 2 KPbO2 + 3 AgAu + K2Pb3O7 + K2Pb4O7
750: F3, +72.3; 3 K2AgPb3AuO6 → 2 KPbO2 + 3 AgAu + K2Pb3O7 + K2Pb4O7
900: F3, +71.2; 2 K2AgPb3AuO6 → 4 KPbO2 + 2 AgAu + 2 PbO + O2 (gas)

In this potential, at 100 K K2AgPb3AuO6 is unstable, and would split into AgAu, K2Pb3O7, KPbO2 and PbO; at 200, 300, 450, 600 and 750 K it is unstable, and would split into AgAu, K2Pb3O7, K2Pb4O7 and KPbO2; at 900 K it is unstable, and would split into AgAu, KPbO2, PbO and O2 gas. The products are the lowest mixture of the competing phases at each temperature, as ordered harmonic solids or ideal gases at 1 bar. There are no liquids, so a temperature at which a gas appears is rough. They form no solid solutions, which flatters a hot crystal. Nothing here says how fast it would split. Among the products at 0 K, AgAu and K2Pb3O7 came from a known structure with an element swapped. PbO had over 1% of imaginary modes in a small supercell, which were counted as real, so the products' free energy is rough.

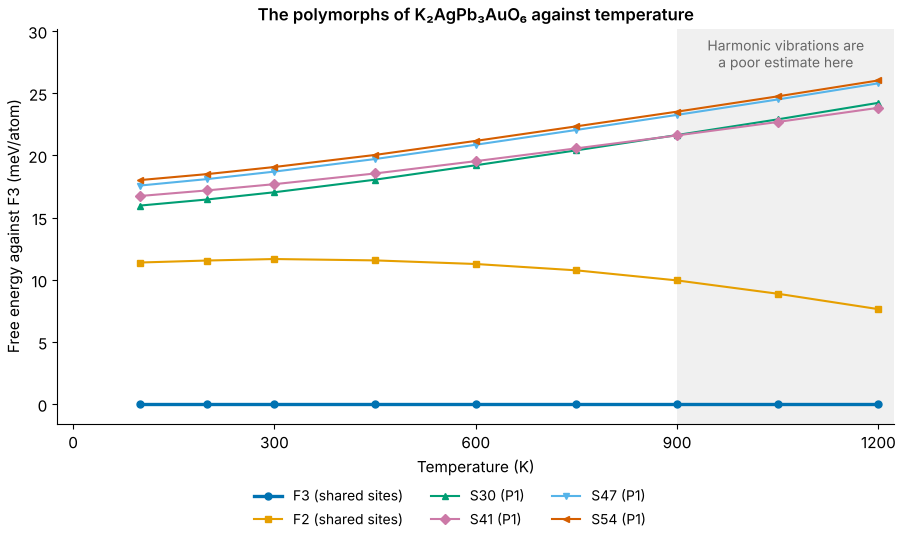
The free energies of the 6 polymorphs that come nearest to the lowest at some temperature up to 900 K, each with harmonic vibrations and any orderings of its own. The lowest is F3 from 100 to 900 K. The next is F2 at 300 K, 11.7 meV/atom higher, and F2 at 900 K, 10.0 meV/atom higher.

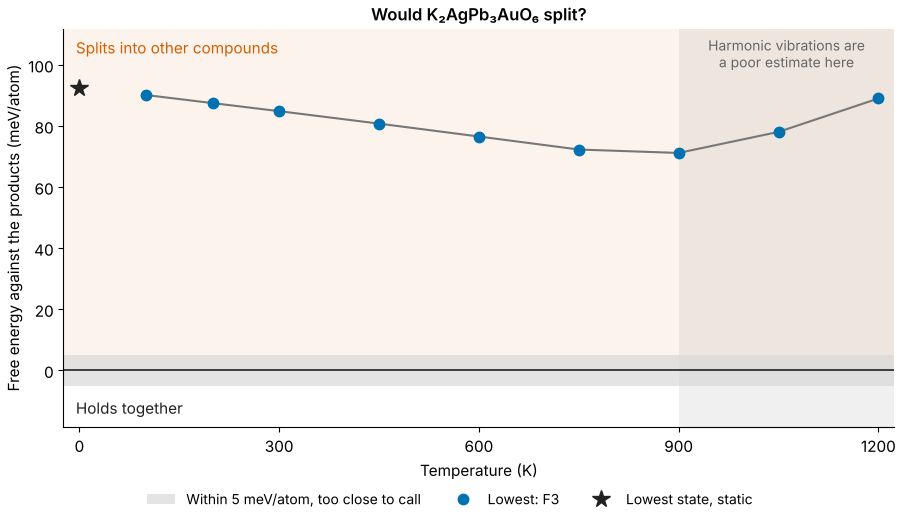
The free energy of the lowest polymorph against the lowest products at each temperature, in the learned potential with harmonic vibrations on both sides. It lies at +84.9 meV/atom at 300 K and +71.2 at 900 K. The products are AgAu, K2Pb3O7, K2Pb4O7 and KPbO2 at 300 K, and AgAu, KPbO2, PbO and O2 gas at 900 K. By 1200 K they are AgAu, K2Pb2O3, PbO and O2 gas. They form no solid solutions, and nothing is allowed to melt.
